# Photoelasticity: Se4Si3Cl4, polymorph S1

The nominal charges in Se4Si3Cl4 are Se +4, Si -4 and Cl -1.

The modes are from r²SCAN+rVV10, and the response to a field from r²SCAN, in our DFT code.

A strain changes the refractive indices. The photoelastic tensor p is the slope of the inverse of ε∞ against the strain.

The relaxed cell was strained in each of the six ways, in both senses, with the atoms held at their fractional places. The stress in GPa, positive in tension, and the forces in eV/Å are from r²SCAN+rVV10 on a mesh of 5×4×3 k-points. ε∞ is from r²SCAN on a mesh of 3×3×2. Shears are engineering strains, and tensors are listed as xx, yy, zz, yz, xz and xy. Our DFT code returned:

```
strain xx +1%
stress 1.1392 0.3425 0.1436 -0.0018 0.2170 0.0016
ε∞ 4.166562 3.944282 3.133433 0.001786 0.088682 0.014629
Si1 -0.09204 0.02269 -0.06830
Si2 -0.08660 -0.02336 -0.06903
Si3 -0.17909 -0.00134 -0.10897
Si4 0.17909 0.00134 0.10897
Si5 0.09204 -0.02269 0.06830
Si6 0.08660 0.02336 0.06903
Cl1 0.01598 -0.00043 0.02123
Cl2 -0.07308 -0.06746 0.02327
Cl3 0.07252 -0.06944 -0.02180
Cl4 0.34083 0.00025 0.08564
Cl5 -0.07252 0.06944 0.02180
Cl6 -0.34083 -0.00025 -0.08564
Cl7 0.07308 0.06746 -0.02327
Cl8 -0.01598 0.00043 -0.02123
Se1 -0.02111 0.02870 0.00282
Se2 -0.02105 -0.03057 0.00113
Se3 0.02111 -0.02870 -0.00282
Se4 0.02105 0.03057 -0.00113
Se5 -0.13392 0.03086 -0.06627
Se6 -0.13730 -0.03333 -0.06464
Se7 0.13730 0.03333 0.06464
Se8 0.13392 -0.03086 0.06627

strain xx -1%
stress -1.2304 -0.3574 -0.1530 0.0023 -0.2426 -0.0010
ε∞ 4.146563 3.991161 3.158429 0.001868 0.086282 0.014334
Si1 0.10788 -0.02368 0.07663
Si2 0.10033 0.02446 0.07719
Si3 0.20680 0.00139 0.11896
Si4 -0.20680 -0.00139 -0.11896
Si5 -0.10788 0.02368 -0.07663
Si6 -0.10033 -0.02446 -0.07719
Cl1 -0.01579 0.00064 -0.02108
Cl2 0.07441 0.06867 -0.02342
Cl3 -0.07379 0.07097 0.02218
Cl4 -0.37042 -0.00024 -0.09583
Cl5 0.07379 -0.07097 -0.02218
Cl6 0.37042 0.00024 0.09583
Cl7 -0.07441 -0.06867 0.02342
Cl8 0.01579 -0.00064 0.02108
Se1 0.02316 -0.03169 -0.00265
Se2 0.02233 0.03332 -0.00091
Se3 -0.02316 0.03169 0.00265
Se4 -0.02233 -0.03332 0.00091
Se5 0.14863 -0.03255 0.07364
Se6 0.15296 0.03464 0.07170
Se7 -0.15296 -0.03464 -0.07170
Se8 -0.14863 0.03255 -0.07364

strain yy +1%
stress 0.3357 1.1624 0.2303 0.0005 -0.1906 -0.0031
ε∞ 4.141740 3.976827 3.133250 0.001630 0.087019 0.014835
Si1 0.09816 -0.04301 -0.06762
Si2 0.09679 0.03942 -0.06767
Si3 0.16040 -0.00600 -0.12605
Si4 -0.16040 0.00600 0.12605
Si5 -0.09816 0.04301 0.06762
Si6 -0.09679 -0.03942 0.06767
Cl1 -0.01058 -0.00010 0.02105
Cl2 -0.09701 -0.23327 0.07696
Cl3 0.09818 -0.24179 -0.07331
Cl4 0.02274 0.00034 -0.00595
Cl5 -0.09818 0.24179 0.07331
Cl6 -0.02274 -0.00034 0.00595
Cl7 0.09701 0.23327 -0.07696
Cl8 0.01058 0.00010 -0.02105
Se1 -0.07040 0.16603 0.04801
Se2 -0.07157 -0.16299 0.05080
Se3 0.07040 -0.16603 -0.04801
Se4 0.07157 0.16299 -0.05080
Se5 0.04025 0.14311 -0.05464
Se6 0.04106 -0.14650 -0.05493
Se7 -0.04106 0.14650 0.05493
Se8 -0.04025 -0.14311 0.05464

strain yy -1%
stress -0.3644 -1.2377 -0.2446 -0.0004 0.2121 0.0043
ε∞ 4.170344 3.959510 3.158540 0.002028 0.087468 0.014109
Si1 -0.10823 0.04795 0.07647
Si2 -0.10840 -0.04356 0.07645
Si3 -0.17563 0.00717 0.13758
Si4 0.17563 -0.00717 -0.13758
Si5 0.10823 -0.04795 -0.07647
Si6 0.10840 0.04356 -0.07645
Cl1 0.01088 0.00047 -0.02078
Cl2 0.10471 0.24696 -0.08275
Cl3 -0.10634 0.25681 0.07939
Cl4 -0.02227 -0.00060 0.00573
Cl5 0.10634 -0.25681 -0.07939
Cl6 0.02227 0.00060 -0.00573
Cl7 -0.10471 -0.24696 0.08275
Cl8 -0.01088 -0.00047 0.02078
Se1 0.07869 -0.18175 -0.05226
Se2 0.07914 0.17806 -0.05495
Se3 -0.07869 0.18175 0.05226
Se4 -0.07914 -0.17806 0.05495
Se5 -0.04497 -0.15281 0.05900
Se6 -0.04552 0.15602 0.05916
Se7 0.04552 -0.15602 -0.05916
Se8 0.04497 0.15281 -0.05900

strain zz +1%
stress 0.1432 0.2346 1.2735 -0.0029 0.0683 0.0044
ε∞ 4.143015 3.954885 3.135621 0.001678 0.087313 0.014222
Si1 0.00287 -0.01393 0.13860
Si2 0.00127 0.01704 0.13557
Si3 0.02287 0.00367 0.23201
Si4 -0.02287 -0.00367 -0.23201
Si5 -0.00287 0.01393 -0.13860
Si6 -0.00127 -0.01704 -0.13557
Cl1 0.01492 0.00513 0.37794
Cl2 -0.02370 -0.04754 0.05284
Cl3 0.02211 -0.04495 -0.04625
Cl4 0.04235 -0.00124 0.04006
Cl5 -0.02211 0.04495 0.04625
Cl6 -0.04235 0.00124 -0.04006
Cl7 0.02370 0.04754 -0.05284
Cl8 -0.01492 -0.00513 -0.37794
Se1 0.01614 0.02029 0.27751
Se2 0.00896 -0.01765 0.28149
Se3 -0.01614 -0.02029 -0.27751
Se4 -0.00896 0.01765 -0.28149
Se5 -0.02164 0.03537 -0.08103
Se6 -0.01998 -0.03272 -0.07465
Se7 0.01998 0.03272 0.07465
Se8 0.02164 -0.03537 0.08103

strain zz -1%
stress -0.1533 -0.2401 -1.3853 0.0035 -0.0739 -0.0042
ε∞ 4.168389 3.980153 3.156524 0.001993 0.087378 0.014733
Si1 -0.00368 0.01503 -0.16178
Si2 -0.00344 -0.01834 -0.15871
Si3 -0.02462 -0.00375 -0.26774
Si4 0.02462 0.00375 0.26774
Si5 0.00368 -0.01503 0.16178
Si6 0.00344 0.01834 0.15871
Cl1 -0.01651 -0.00563 -0.41487
Cl2 0.02413 0.04767 -0.05298
Cl3 -0.02247 0.04537 0.04630
Cl4 -0.04286 0.00124 -0.04054
Cl5 0.02247 -0.04537 -0.04630
Cl6 0.04286 -0.00124 0.04054
Cl7 -0.02413 -0.04767 0.05298
Cl8 0.01651 0.00563 0.41487
Se1 -0.01694 -0.02152 -0.30261
Se2 -0.00972 0.01823 -0.30694
Se3 0.01694 0.02152 0.30261
Se4 0.00972 -0.01823 0.30694
Se5 0.02228 -0.03648 0.08182
Se6 0.02106 0.03322 0.07463
Se7 -0.02106 -0.03322 -0.07463
Se8 -0.02228 0.03648 -0.08182

strain yz +2%
stress -0.0107 -0.0132 -0.0151 0.6811 0.0206 -0.3483
ε∞ 4.155773 3.969353 3.147737 0.018632 0.086749 0.016383
Si1 -0.04049 -0.15138 -0.01464
Si2 0.03215 -0.15394 0.02336
Si3 -0.00995 -0.27014 0.01483
Si4 0.00995 0.27014 -0.01483
Si5 0.04049 0.15138 0.01464
Si6 -0.03215 0.15394 -0.02336
Cl1 0.00017 0.06638 0.01428
Cl2 0.10100 0.17631 -0.11885
Cl3 0.09019 -0.15998 -0.10927
Cl4 0.00033 -0.00501 -0.00142
Cl5 -0.09019 0.15998 0.10927
Cl6 -0.00033 0.00501 0.00142
Cl7 -0.10100 -0.17631 0.11885
Cl8 -0.00017 -0.06638 -0.01428
Se1 -0.04828 0.15068 0.08375
Se2 0.05853 0.16064 -0.07779
Se3 0.04828 -0.15068 -0.08375
Se4 -0.05853 -0.16064 0.07779
Se5 -0.04824 -0.16180 0.09925
Se6 0.04297 -0.15474 -0.09236
Se7 -0.04297 0.15474 0.09236
Se8 0.04824 0.16180 -0.09925

strain yz -2%
stress -0.0024 -0.0150 -0.0024 -0.6810 0.0007 0.3484
ε∞ 4.157050 3.967354 3.145515 -0.014956 0.087706 0.012548
Si1 0.03316 0.14897 0.02006
Si2 -0.04114 0.15588 -0.01847
Si3 -0.00138 0.26995 -0.00891
Si4 0.00138 -0.26995 0.00891
Si5 -0.03316 -0.14897 -0.02006
Si6 0.04114 -0.15588 0.01847
Cl1 0.00239 -0.06650 -0.01568
Cl2 -0.09459 -0.16841 0.11546
Cl3 -0.09601 0.16727 0.11285
Cl4 0.00151 0.00534 0.00229
Cl5 0.09601 -0.16727 -0.11285
Cl6 -0.00151 -0.00534 -0.00229
Cl7 0.09459 0.16841 -0.11546
Cl8 -0.00239 0.06650 0.01568
Se1 0.05490 -0.15911 -0.08828
Se2 -0.05212 -0.15251 0.07253
Se3 -0.05490 0.15911 0.08828
Se4 0.05212 0.15251 -0.07253
Se5 0.04202 0.15281 -0.09626
Se6 -0.04880 0.16225 0.09468
Se7 0.04880 -0.16225 -0.09468
Se8 -0.04202 -0.15281 0.09626

strain xz +2%
stress 0.4443 -0.4043 0.1381 0.0103 0.4742 -0.0033
ε∞ 4.171449 3.969775 3.150781 0.002008 0.108400 0.013873
Si1 -0.13322 -0.02228 0.02492
Si2 -0.13276 0.02106 0.02078
Si3 -0.22716 0.00003 0.04739
Si4 0.22716 -0.00003 -0.04739
Si5 0.13322 0.02228 -0.02492
Si6 0.13276 -0.02106 -0.02078
Cl1 0.06594 -0.00069 0.03090
Cl2 0.05901 0.09531 -0.06065
Cl3 -0.05252 0.09534 0.05471
Cl4 0.18507 -0.00105 0.10824
Cl5 0.05252 -0.09534 -0.05471
Cl6 -0.18507 0.00105 -0.10824
Cl7 -0.05901 -0.09531 0.06065
Cl8 -0.06594 0.00069 -0.03090
Se1 0.05352 -0.06191 0.01285
Se2 0.05391 0.06385 -0.00695
Se3 -0.05352 0.06191 -0.01285
Se4 -0.05391 -0.06385 0.00695
Se5 -0.16317 -0.05064 -0.05428
Se6 -0.16023 0.05139 -0.05222
Se7 0.16023 -0.05139 0.05222
Se8 0.16317 0.05064 0.05428

strain xz -2%
stress -0.4739 0.4001 -0.1462 -0.0096 -0.4888 0.0035
ε∞ 4.142829 3.966180 3.142434 0.001656 0.066810 0.015081
Si1 0.14362 0.02113 -0.01900
Si2 0.14208 -0.01962 -0.01463
Si3 0.23567 -0.00015 -0.04464
Si4 -0.23567 0.00015 0.04464
Si5 -0.14362 -0.02113 0.01900
Si6 -0.14208 0.01962 0.01463
Cl1 -0.06769 0.00079 -0.03171
Cl2 -0.05876 -0.09351 0.06047
Cl3 0.05211 -0.09382 -0.05474
Cl4 -0.19532 0.00091 -0.11245
Cl5 -0.05211 0.09382 0.05474
Cl6 0.19532 -0.00091 0.11245
Cl7 0.05876 0.09351 -0.06047
Cl8 0.06769 -0.00079 0.03171
Se1 -0.05275 0.05897 -0.01353
Se2 -0.05382 -0.06101 0.00646
Se3 0.05275 -0.05897 0.01353
Se4 0.05382 0.06101 -0.00646
Se5 0.17365 0.04720 0.05959
Se6 0.17038 -0.04839 0.05679
Se7 -0.17038 0.04839 -0.05679
Se8 -0.17365 -0.04720 -0.05959

strain xy +2%
stress -0.0214 -0.0354 0.0061 -0.3480 0.0036 0.9048
ε∞ 4.153976 3.965594 3.145577 0.005131 0.088696 0.024984
Si1 0.02543 0.21105 -0.02634
Si2 -0.03304 0.21904 0.03591
Si3 -0.00566 0.34697 0.00425
Si4 0.00566 -0.34697 -0.00425
Si5 -0.02543 -0.21105 0.02634
Si6 0.03304 -0.21904 -0.03591
Cl1 -0.00158 -0.01949 -0.00119
Cl2 -0.15864 -0.20921 0.09081
Cl3 -0.16608 0.22881 0.09801
Cl4 -0.00108 0.06824 0.00019
Cl5 0.16608 -0.22881 -0.09801
Cl6 0.00108 -0.06824 -0.00019
Cl7 0.15864 0.20921 -0.09081
Cl8 0.00158 0.01949 0.00119
Se1 0.09869 -0.16053 -0.04495
Se2 -0.09711 -0.14839 0.04441
Se3 -0.09869 0.16053 0.04495
Se4 0.09711 0.14839 -0.04441
Se5 0.11552 0.05590 -0.03384
Se6 -0.12008 0.06532 0.04043
Se7 0.12008 -0.06532 -0.04043
Se8 -0.11552 -0.05590 0.03384

strain xy -2%
stress -0.0267 -0.0207 -0.0112 0.3488 0.0104 -0.9043
ε∞ 4.153477 3.965202 3.146413 -0.000005 0.087558 0.003423
Si1 -0.03343 -0.21185 0.03591
Si2 0.02304 -0.21846 -0.02653
Si3 -0.01012 -0.34648 0.00951
Si4 0.01012 0.34648 -0.00951
Si5 0.03343 0.21185 -0.03591
Si6 -0.02304 0.21846 0.02653
Cl1 0.00168 0.01971 0.00193
Cl2 0.16776 0.22359 -0.09876
Cl3 0.15695 -0.21349 -0.09031
Cl4 -0.00086 -0.06817 0.00094
Cl5 -0.15695 0.21349 0.09031
Cl6 0.00086 0.06817 -0.00094
Cl7 -0.16776 -0.22359 0.09876
Cl8 -0.00168 -0.01971 -0.00193
Se1 -0.09244 0.14931 0.04363
Se2 0.10257 0.15965 -0.04603
Se3 0.09244 -0.14931 -0.04363
Se4 -0.10257 -0.15965 0.04603
Se5 -0.11946 -0.06316 0.03885
Se6 0.11642 -0.05835 -0.03559
Se7 -0.11642 0.05835 0.03559
Se8 0.11946 0.06316 -0.03885
```

For the strain xx, ε∞ xx has the slope (4.166562 − 4.146563)/0.02 = 0.9999. The slope of the inverse is −ε∞⁻¹ (slope) ε∞⁻¹. Here and for the indices, ε∞ is the unstrained one of the permittivity's run, from a mesh of 3×3×2, whose xx, yy, zz, yz, xz and xy are 4.2149, 3.9813, 3.1485, 0.0000, 0.0875, 0.0159. With the light's pairs xx, yy, zz, yz, xz and xy as rows and the strains as columns, and averaged over the symmetry, p with the atoms held is:

```
-0.056   0.081   0.072   0.002  -0.037   0.000
 0.148  -0.055   0.080  -0.003  -0.006   0.000
 0.127   0.128   0.106  -0.006  -0.017   0.002
 0.000   0.002   0.001  -0.067   0.000  -0.009
-0.010  -0.003  -0.004   0.002  -0.077  -0.002
-0.001  -0.002   0.001  -0.004   0.002  -0.032
```

The strain's forces shift the atoms by the inverse of the force constants times those forces, and the Raman tensors turn the shifts into a further change of ε∞, 4π/V times their product. That adds:

```
 0.219   0.164   0.126   0.003   0.046   0.001
 0.120   0.311   0.138  -0.005  -0.005   0.004
 0.090   0.166   0.370  -0.015   0.008  -0.010
 0.000  -0.009  -0.008   0.066   0.002  -0.016
 0.030  -0.018   0.004   0.000   0.053   0.000
 0.002   0.001   0.009  -0.005   0.001   0.075
```

So the whole tensor is:

```
 0.163   0.245   0.198   0.005   0.009   0.001
 0.268   0.256   0.218  -0.008  -0.011   0.004
 0.216   0.294   0.476  -0.020  -0.008  -0.008
 0.001  -0.007  -0.006  -0.001   0.001  -0.026
 0.020  -0.022   0.000   0.002  -0.024  -0.002
 0.001  -0.001   0.010  -0.009   0.003   0.043
```

The strain xx was repeated from a mesh of 5×4×3, which returned these values of ε∞ for its two senses:

```
4.222268 3.956941 3.136087 0.000179 0.088898 0.015167
4.204198 4.003288 3.161097 0.000274 0.086464 0.014867
```

Its largest entry is p₃₃ = 0.476. The tests of the frequencies move the ions' part by up to 0.0004, and the Raman tensors' error by up to 0.0051. That repeat moves its column by up to 0.0054. In quadrature, and rounded up, that is ±0.008. The cutoff and the size of the strains weren't tested.

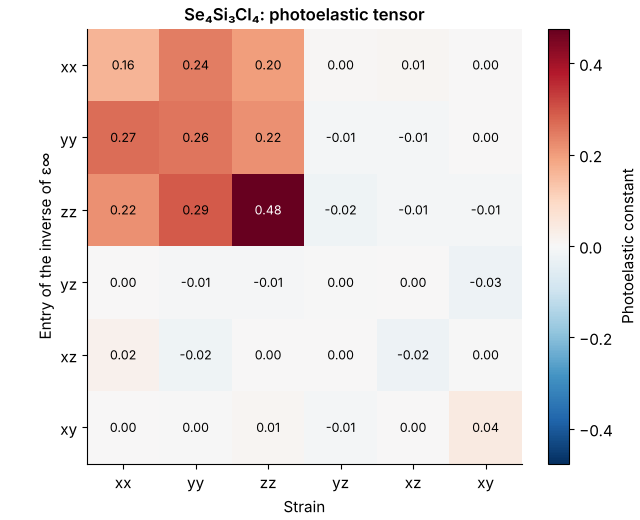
The photoelastic constants of polymorph S1 of Se4Si3Cl4, with the atoms free: the change of each entry of the inverse of ε∞ for each strain.

The same stresses and forces give the elastic constants in GPa, with the atoms free:

```
42.6  11.5   2.3   0.4   2.2   0.2
11.5  16.9   5.6   0.6  -1.4   0.7
 2.3   5.6  18.4  -1.5   0.2  -0.7
 0.4   0.6  -1.5   5.9   0.6  -0.8
 2.2  -1.4   0.2   0.6   2.9   0.0
 0.2   0.7  -0.7  -0.8   0.0  15.8
```

Their inverse gives the strains for a pressure of 1 GPa as -1.0401, -3.8756, -4.1765, -0.5346, -0.6803, -0.0299%. Through p, ε∞ then changes by 0.34679, 0.34397 and 0.33031 along x, y and z, and over 2n that is 0.08446, 0.08619 and 0.09308 in the index for each GPa.

Sound bends light in proportion to n⁶p²/ρv³. The density ρ is 2972 kg/m³, and the speed v of a compression along each axis, taken as √(C/ρ) with that axis's own constant, is 3785, 2382 and 2485 m/s. With the light's polarisation as rows and the sound's direction as columns, the figures in 10⁻¹⁵ s³/kg are:

```
 12.33  111.86   64.22
 28.07  103.17   65.61
  9.08   67.03  155.02
```

That leaves out the coupling to shear waves along an axis of low symmetry.

The error bars are numerical, and rounded up. They leave out the functional's own error, which is usually the larger, and all effects of temperature.

These are this log's own runs. The modes and the unstrained crystal's tensors are from those of the earlier logs, whose wall times name their builds.

```
Our DFT code, r²SCAN+rVV10, the stress and forces of a strained cell: 22 atoms (P-1 at rest), 5×4×3 k-points, 500 eV, 5 s (median of 12 runs) on one NVIDIA H100 GPU
Our DFT code, r²SCAN, ε∞ of a strained cell: 22 atoms (P-1 at rest), 3×3×2 k-points, 500 eV, 34 s (median of 12 runs) on one NVIDIA H100 GPU; the unmoved cell's ε∞ took 6 s, but in a newer build
Our DFT code, r²SCAN, ε∞ of a strained cell, from a finer mesh: 22 atoms (P-1 at rest), 5×4×3 k-points, 500 eV, 113 s (median of 2 runs) on one NVIDIA H100 GPU
```
